# Adsorption of small molecules: Ce3Tl2Zn2O9, polymorph S1

The nominal charges in Ce3Tl2Zn2O9 are Ce +4, Tl +1, Zn +2 and O -2.

## Set-up

The slabs are cut from polymorph S1, as DFT relaxed it. Its indices are those of the surface energies.

The adsorption energy is E = E_both − E_slab − E_molecule, which is negative where the molecule binds. It bears on how the crystal takes to air, and on its use as a sensor or a catalyst.

The face is (001), on its best cut. It is the upper side of the (001) slab, whose other side differs and isn't searched. It is in a slab of 64 atoms whose surface cell is 7.73 by 7.79 Å at 89.9°, with one molecule in it. The sites are searched in PET-MAD, an open machine-learned potential trained on r²SCAN, with the D3 dispersion correction added. In each try the molecule is turned at random, lowered at a random place until it touches, and relaxed together with 18 of the slab's atoms. Those over 4 Å under the top are held. Water is also started split, as OH and H. A molecule counts as split if its own bonds have changed. After each try the molecule is taken away and the face relaxed again. If that lies over 0.05 eV under the clean face, the molecule has also set off a change of the face, and E_slab is the changed face's energy. A try doesn't count if it gains over 6 eV, if it only swaps an H with the slab, or if the molecule or a piece of it ends over 4.5 Å from the slab.

## The search

PET-MAD returned −471.6439 eV for the clean slab, and the following for the molecules alone.

| Molecule | Energy (eV) | Bonds (Å) |
| --- | --- | --- |
| H₂O | −15.3019 | O–H 0.96, O–H 0.96 |
| CO₂ | −24.7570 | C–O 1.16, C–O 1.16 |
| CO | −16.0395 | O–C 1.13 |
| NH₃ | −20.7768 | N–H 1.01, N–H 1.01, N–H 1.01 |

### H₂O

The contacts are the shortest distance from each of the molecule's elements to the slab, and name the molecule's atom first. The height is its mean above the face's outermost atom.

| Started | Ended | Energy (eV) | E_slab (eV) | Adsorption energy (eV) | Its bonds (Å) | Closest contacts (Å) | Height (Å) | Face's largest move (Å) | Counts |
| --- | --- | --- | --- | --- | --- | --- | --- | --- | --- |
| whole | split | −487.9126 | −471.6439 | −0.967 | O–H 0.96 | H–O 1.02, O–Tl 2.49 | 0.56 | 0.33 | yes |
| whole | split | −487.9119 | −471.6439 | −0.966 | O–H 0.96 | H–O 1.02, O–Tl 2.48 | 0.57 | 0.34 | yes |
| split | split | −487.7366 | −471.6439 | −0.791 | O–H 0.94 | H–O 0.95, O–Tl 2.37 | 0.48 | 1.38 | yes, though still falling |
| split | split | −487.8957 | −471.8514 | −0.742 | O–H 0.96 | H–O 0.96, O–Tl 2.39 | 0.33 | 1.67 | yes |
| split | split | −487.6391 | −471.6439 | −0.693 | O–H 0.96 | H–O 0.96, O–Zn 1.94 | 0.62 | 0.97 | yes |
| whole | whole | −487.6084 | −471.6439 | −0.663 | O–H 0.96, O–H 1.03 | H–O 1.51, O–O 2.52 | 0.95 | 0.77 | yes |
| whole | whole | −487.6065 | −471.6439 | −0.661 | O–H 0.96, O–H 1.03 | H–O 1.52, O–O 2.52 | 0.97 | 0.81 | yes |
| split | whole | −487.8105 | −471.8514 | −0.657 | O–H 0.96, O–H 1.03 | H–O 1.48, O–O 2.49 | 1.20 | 0.81 | yes |
| split | split | −487.8037 | −471.8515 | −0.650 | O–H 0.96 | H–O 0.97, O–Tl 2.32 | 0.41 | 1.25 | yes |
| split | split | −487.8010 | −471.8508 | −0.648 | O–H 0.96 | H–O 0.96, O–Tl 2.33 | 0.30 | 1.35 | yes |
| whole | whole | −487.5931 | −471.6439 | −0.647 | O–H 0.96, O–H 1.03 | H–O 1.53, O–O 2.52 | 0.94 | 0.80 | yes |
| whole | whole | −487.5925 | −471.6439 | −0.647 | O–H 0.96, O–H 1.02 | H–O 1.54, O–O 2.53 | 0.97 | 0.79 | yes |
| whole | whole | −487.7305 | −471.8508 | −0.578 | O–H 0.96, O–H 1.01 | H–O 1.57, O–O 2.57 | 1.33 | 1.12 | yes |
| whole | whole | −487.7306 | −471.8512 | −0.577 | O–H 0.96, O–H 1.01 | H–O 1.58, O–O 2.58 | 1.34 | 1.12 | yes |
| whole | whole | −487.5124 | −471.6439 | −0.567 | O–H 0.96, O–H 1.01 | H–O 1.64, O–Zn 2.31 | 1.33 | 0.35 | yes |
| whole | whole | −487.4873 | −471.6439 | −0.541 | O–H 0.96, O–H 1.01 | H–O 1.63, O–Zn 2.34 | 1.40 | 0.15 | yes |
| whole | whole | −487.4446 | −471.6439 | −0.499 | O–H 0.96, O–H 1.02 | H–O 1.54, O–O 2.55 | 1.44 | 0.26 | yes |
| whole | whole | −487.4199 | −471.6439 | −0.474 | O–H 0.96, O–H 1.01 | H–O 1.59, O–O 2.59 | 1.41 | 0.24 | yes |
| whole | whole | −487.3904 | −471.6439 | −0.445 | O–H 0.96, O–H 0.98 | H–O 1.85, O–Zn 2.35 | 1.38 | 0.31 | yes |
| split | split | −487.2131 | −471.6439 | −0.267 | O–H 0.96 | H–O 0.97, O–Zn 1.95 | −0.26 | 0.95 | yes |
| whole | whole | −487.0671 | −471.6439 | −0.121 | O–H 0.96, O–H 0.96 | O–Tl 2.95, H–Tl 3.54 | 3.04 | 0.10 | yes |
| split | split | −485.6918 | −471.6439 | 1.254 | O–H 0.96 | H–Tl 1.71, O–Zn 1.93 | 0.43 | 0.74 | yes |
| split | split | −485.6801 | −471.6439 | 1.266 | O–H 0.97 | H–O 1.22, O–Tl 2.36 | 0.00 | 1.17 | yes, though still falling |
| split | split | −485.1871 | −471.6439 | 1.759 | O–H 0.96 | H–Tl 1.66, O–Tl 2.05 | 0.51 | 0.50 | yes |
| split | whole | −485.2806 | −471.8519 | 1.873 | O–H 0.99, O–H 1.01 | O–Tl 2.66, H–Tl 2.77 | 0.61 | 1.82 | yes, though still falling |
| split | split | −484.6474 | −471.6439 | 2.298 | O–H 0.96 | H–Zn 1.55, O–Tl 2.20 | 0.08 | 2.56 | yes |
| split | split | −484.8366 | −471.8512 | 2.317 | O–H 0.96 | H–O 1.71, O–Tl 2.41 | −0.21 | 0.73 | yes, though still falling |
| split | split | −483.6139 | −471.6439 | 3.332 | O–H 1.01 | O–O 1.47, H–O 1.95 | −1.00 | 1.83 | yes |

### CO₂

| Started | Ended | Energy (eV) | E_slab (eV) | Adsorption energy (eV) | Its bonds (Å) | Closest contacts (Å) | Height (Å) | Face's largest move (Å) | Counts |
| --- | --- | --- | --- | --- | --- | --- | --- | --- | --- |
| whole | whole | −496.8343 | −471.6439 | −0.433 | C–O 1.16, C–O 1.16 | C–O 2.58, O–Zn 2.79 | 1.68 | 0.24 | yes |
| whole | whole | −496.8331 | −471.6439 | −0.432 | C–O 1.16, C–O 1.16 | C–O 2.58, O–Zn 2.71 | 1.65 | 0.28 | yes |
| whole | whole | −496.8310 | −471.6439 | −0.430 | C–O 1.16, C–O 1.16 | C–O 2.64, O–Zn 2.74 | 1.77 | 0.21 | yes |
| whole | whole | −496.8309 | −471.6439 | −0.430 | C–O 1.16, C–O 1.16 | C–O 2.64, O–Zn 2.71 | 1.72 | 0.23 | yes |
| whole | whole | −496.9940 | −471.8517 | −0.385 | C–O 1.16, C–O 1.16 | C–O 2.77, O–Zn 2.81 | 1.77 | 1.29 | yes |
| whole | whole | −496.9174 | −471.8517 | −0.309 | C–O 1.16, C–O 1.16 | O–Zn 2.82, C–O 3.32 | 2.28 | 1.15 | yes |
| whole | whole | −496.9024 | −471.8510 | −0.294 | C–O 1.16, C–O 1.16 | O–Tl 5.10, C–Tl 5.55 | 5.04 | 1.18 | no: it left the face |
| whole | whole | −496.6723 | −471.6439 | −0.271 | C–O 1.16, C–O 1.16 | O–Tl 3.07, C–O 3.23 | 2.54 | 0.36 | yes |
| whole | whole | −496.6641 | −471.6439 | −0.263 | C–O 1.16, C–O 1.16 | O–Tl 3.56, C–Tl 3.63 | 2.28 | 0.14 | yes |
| whole | whole | −496.6425 | −471.6439 | −0.242 | C–O 1.16, C–O 1.16 | O–Tl 3.50, C–Tl 4.03 | 2.73 | 0.08 | yes |
| whole | whole | −496.6421 | −471.6439 | −0.241 | C–O 1.16, C–O 1.16 | O–Tl 3.60, C–Tl 3.93 | 2.60 | 0.10 | yes |
| whole | whole | −496.6354 | −471.6439 | −0.235 | C–O 1.16, C–O 1.16 | C–O 3.20, O–Zn 3.35 | 2.53 | 0.14 | yes |
| whole | whole | −496.6319 | −471.6439 | −0.231 | C–O 1.16, C–O 1.16 | C–Tl 3.62, O–Tl 3.68 | 2.37 | 0.21 | yes |
| whole | whole | −496.5978 | −471.6439 | −0.197 | C–O 1.16, C–O 1.16 | O–Tl 3.59, C–Tl 3.78 | 3.14 | 0.23 | yes |

### CO

| Started | Ended | Energy (eV) | E_slab (eV) | Adsorption energy (eV) | Its bonds (Å) | Closest contacts (Å) | Height (Å) | Face's largest move (Å) | Counts |
| --- | --- | --- | --- | --- | --- | --- | --- | --- | --- |
| whole | whole | −487.8562 | −471.6439 | −0.173 | O–C 1.13 | C–Zn 2.32, O–Zn 3.34 | 2.15 | 0.26 | yes |
| whole | whole | −487.8277 | −471.6439 | −0.144 | O–C 1.13 | C–O 3.19, O–Tl 3.51 | 2.11 | 0.18 | yes |
| whole | whole | −488.0294 | −471.8516 | −0.138 | O–C 1.13 | C–O 3.01, O–O 3.49 | 2.23 | 1.12 | yes |
| whole | whole | −487.8131 | −471.6439 | −0.130 | O–C 1.13 | O–Zn 3.07, C–Zn 3.25 | 2.28 | 0.12 | yes |
| whole | whole | −487.8126 | −471.6439 | −0.129 | O–C 1.13 | C–O 3.12, O–O 3.49 | 2.21 | 0.08 | yes |
| whole | whole | −487.7983 | −471.6439 | −0.115 | O–C 1.13 | C–O 3.20, O–O 3.43 | 2.46 | 0.32 | yes |
| whole | whole | −487.7850 | −471.6439 | −0.102 | O–C 1.13 | O–Tl 3.60, C–Tl 3.63 | 2.33 | 0.17 | yes |
| whole | whole | −487.7743 | −471.6439 | −0.091 | O–C 1.13 | C–Tl 3.67, O–Tl 3.85 | 2.29 | 0.16 | yes |
| whole | whole | −487.7708 | −471.6439 | −0.088 | O–C 1.13 | O–Tl 3.60, C–Tl 3.71 | 2.45 | 0.09 | yes |
| whole | whole | −487.7648 | −471.6439 | −0.081 | O–C 1.12 | C–Zn 3.41, O–Zn 3.46 | 2.45 | 0.15 | yes |
| whole | whole | −487.7585 | −471.6439 | −0.075 | O–C 1.13 | C–O 3.21, O–O 3.50 | 2.63 | 0.20 | yes |
| whole | whole | −487.7517 | −471.6439 | −0.068 | O–C 1.13 | C–Tl 3.77, O–Tl 3.85 | 2.60 | 0.15 | yes |
| whole | whole | −487.7501 | −471.6439 | −0.067 | O–C 1.13 | C–O 3.34, O–Tl 3.35 | 2.57 | 0.35 | yes |
| whole | whole | −487.7419 | −471.6439 | −0.059 | O–C 1.13 | C–Tl 3.61, O–O 3.76 | 2.93 | 0.14 | yes |

### NH₃

| Started | Ended | Energy (eV) | E_slab (eV) | Adsorption energy (eV) | Its bonds (Å) | Closest contacts (Å) | Height (Å) | Face's largest move (Å) | Counts |
| --- | --- | --- | --- | --- | --- | --- | --- | --- | --- |
| whole | whole | −493.0410 | −471.6439 | −0.620 | N–H 1.01, N–H 1.01, N–H 1.01 | N–Zn 2.17, H–Zn 2.53 | 1.99 | 0.23 | yes |
| whole | whole | −493.0373 | −471.6439 | −0.617 | N–H 1.01, N–H 1.01, N–H 1.01 | N–Zn 2.17, H–Zn 2.50 | 1.99 | 0.26 | yes |
| whole | whole | −492.9744 | −471.6439 | −0.554 | N–H 1.01, N–H 1.01, N–H 1.04 | H–O 1.74, N–Tl 2.72 | 1.12 | 0.28 | yes |
| whole | whole | −492.9488 | −471.6439 | −0.528 | N–H 1.01, N–H 1.01, N–H 1.03 | H–O 1.86, N–Tl 2.82 | 1.36 | 0.62 | yes |
| whole | whole | −493.0112 | −471.8512 | −0.383 | N–H 1.01, N–H 1.01, N–H 1.02 | H–O 2.12, N–Tl 2.89 | 1.80 | 1.36 | yes |
| whole | whole | −493.0004 | −471.8518 | −0.372 | N–H 1.01, N–H 1.01, N–H 1.03 | H–O 1.84, N–O 2.86 | 1.78 | 1.10 | yes |
| whole | whole | −492.7558 | −471.6439 | −0.335 | N–H 1.01, N–H 1.01, N–H 1.03 | H–O 1.94, N–Tl 2.81 | 1.67 | 0.54 | yes |
| whole | whole | −492.7531 | −471.6439 | −0.332 | N–H 1.01, N–H 1.01, N–H 1.02 | H–O 1.93, N–Tl 2.84 | 2.12 | 0.15 | yes |
| whole | whole | −492.7499 | −471.6439 | −0.329 | N–H 1.01, N–H 1.01, N–H 1.03 | H–O 1.95, N–Tl 2.85 | 1.68 | 0.49 | yes |
| whole | whole | −492.7469 | −471.6439 | −0.326 | N–H 1.01, N–H 1.01, N–H 1.02 | H–O 1.94, N–O 2.86 | 2.07 | 0.17 | yes |
| whole | whole | −492.7421 | −471.6439 | −0.321 | N–H 1.01, N–H 1.01, N–H 1.01 | N–Tl 2.77, H–O 3.03 | 2.25 | 0.29 | yes |
| whole | whole | −492.7167 | −471.6439 | −0.296 | N–H 1.01, N–H 1.01, N–H 1.01 | N–Tl 2.83, H–O 2.95 | 2.31 | 0.31 | yes |
| whole | whole | −492.6983 | −471.6439 | −0.278 | N–H 1.01, N–H 1.01, N–H 1.01 | N–Tl 2.74, H–O 2.79 | 2.56 | 0.30 | yes |
| whole | whole | −492.5097 | −471.6439 | −0.089 | N–H 1.01, N–H 1.01, N–H 1.01 | H–Tl 2.73, N–Tl 3.73 | 2.28 | 0.22 | yes |

For the most strongly bound try, H₂O, split, E = −487.9126 − (−471.6439) − (−15.3019) = −0.967 eV. The whole search took 8 minutes on a machine with 60 CPU cores.

## The check in DFT

These lowest tries are run as they are in r²SCAN+rVV10, with a dipole correction, a 600 eV cutoff and a 3×3×1 mesh. Forces remain, since DFT relaxes nothing here and the held atoms never moved. For the clean slab VASP printed:

```
       N       E                     dE             d eps       ncg     rms          rms(c)
DAV:   1    -0.122480576261E+04   -0.12248E+04   -0.35505E-01  7185   0.217E+01    0.385E+00
DAV:   2    -0.122479845267E+04    0.73099E-02   -0.48230E-01  7050   0.400E+00    0.287E+00
DAV:   3    -0.122477442412E+04    0.24029E-01   -0.74553E-02  6750   0.199E+00    0.228E+00
DAV:   4    -0.122476614209E+04    0.82820E-02   -0.25953E-02  6660   0.722E-01    0.153E+00
DAV:   5    -0.122474047118E+04    0.25671E-01   -0.31038E-03  7170   0.145E+00    0.154E+00
DAV:   6    -0.122466288776E+04    0.77583E-01   -0.44392E-02  7275   0.641E+00    0.205E+00
DAV:   7    -0.122466457786E+04   -0.16901E-02   -0.11798E-01  7215   0.141E+00    0.515E-01
DAV:   8    -0.122466581837E+04   -0.12405E-02   -0.21616E-02  6450   0.459E-01    0.363E-01
DAV:   9    -0.122466435500E+04    0.14634E-02   -0.20221E-03  5775   0.282E-01    0.308E-01
DAV:  10    -0.122465934473E+04    0.50103E-02   -0.10036E-03  4965   0.121E+00    0.167E-01
DAV:  11    -0.122465591273E+04    0.34320E-02   -0.11151E-02  6540   0.197E+00    0.235E-01
DAV:  12    -0.122465735483E+04   -0.14421E-02   -0.14533E-02  6795   0.299E-01    0.598E-01
DAV:  13    -0.122465752792E+04   -0.17309E-03   -0.14360E-03  5325   0.142E-01    0.516E-01
DAV:  14    -0.122465754681E+04   -0.18889E-04   -0.26473E-04  4260   0.572E-02
   1 F= -.12246575E+04 E0= -.12246575E+04  d E =-.746999E-69

  FREE ENERGIE OF THE ION-ELECTRON SYSTEM (eV)
  ---------------------------------------------------
  free  energy   TOTEN  =     -1224.65754681 eV

  energy  without entropy=    -1224.65754681  energy(sigma->0) =    -1224.65754681

 dipolmoment           0.000000      0.000000      0.021955 electrons x Angstroem
```

With H₂O, split:

```
       N       E                     dE             d eps       ncg     rms          rms(c)
DAV:   1    -0.124068672222E+04   -0.12407E+04   -0.10589E-03  5760   0.150E-01    0.251E-01
DAV:   2    -0.124068671592E+04    0.62987E-05   -0.94674E-05  2910   0.630E-02    0.246E-01
DAV:   3    -0.124068670324E+04    0.12687E-04   -0.33151E-05  2175   0.395E-02    0.229E-01
DAV:   4    -0.124068672681E+04   -0.23571E-04   -0.54476E-05  2805   0.180E-01    0.113E-01
DAV:   5    -0.124068671001E+04    0.16799E-04   -0.56996E-05  2490   0.651E-02
   1 F= -.12406867E+04 E0= -.12406867E+04  d E =-.294051E-27

  FREE ENERGIE OF THE ION-ELECTRON SYSTEM (eV)
  ---------------------------------------------------
  free  energy   TOTEN  =     -1240.68671001 eV

  energy  without entropy=    -1240.68671001  energy(sigma->0) =    -1240.68671001

 dipolmoment           0.000000      0.000000      0.000996 electrons x Angstroem

 POSITION                                       TOTAL-FORCE (eV/Angst)
 -----------------------------------------------------------------------------------
      0.78396      5.57665     22.77838         0.048068      0.000757      0.032271
      2.11217      6.26140     24.29737        -0.018933      0.020089      0.083636
      5.08342      2.12273      8.61971        -0.065437     -0.049775     -0.073016
      4.57653      6.77345      9.02139         0.069968      0.031438     -0.084178
      1.97757      1.57058      9.04907         0.039822      0.088151     -0.095389
      4.04123      0.96501     11.27138         0.004881      0.007250     -0.099742
      4.94473      3.99500     11.33285        -0.016691      0.007922     -0.038233
      6.94173      1.99581     11.37781         0.019190      0.006502     -0.087325
      1.31365      3.76301     11.48876         0.026267      0.031292     -0.095750
      6.73135      6.09761     11.49633         0.006478      0.005008     -0.115740
      1.20834      0.22972     11.64606         0.004545     -0.013126     -0.114162
      3.20731      6.00297     11.65759        -0.012605      0.013635     -0.094659
      3.08469      2.11421     14.03858        -0.014684      0.052590      0.005573
      5.09436      4.04809     14.04093        -0.079397      0.007806      0.124305
      5.08285      0.11033     14.04877        -0.014523     -0.024382      0.011713
      7.00252      2.11136     14.08061        -0.012515     -0.004541     -0.015339
      7.02814      5.95824     14.15323        -0.024775      0.006349      0.047017
      1.14584      4.07084     14.15450         0.089639      0.015037      0.033306
      1.13119      0.11732     14.31504         0.013916     -0.009928      0.055620
      3.10475      5.94180     14.33988         0.008083     -0.048999     -0.002212
      5.06274      4.02764     16.72950         0.057125      0.023860      0.090659
      6.92811      2.10609     16.75659        -0.007715      0.053884      0.048150
      5.05621      0.12679     16.77522        -0.028536     -0.050092     -0.106893
      3.14547      2.09709     16.78277        -0.009535     -0.012071     -0.083105
      6.98179      5.96301     16.80899        -0.018273     -0.098216      0.074013
      1.17401      3.98815     16.82400        -0.061668      0.047195      0.081138
      1.15203      0.17530     17.03892         0.053024     -0.067678      0.016211
      3.13751      5.94754     17.10834        -0.007506      0.030660      0.038190
      5.07293      3.94554     19.41261         0.027033      0.057052     -0.058475
      6.98971      6.09024     19.42455        -0.010082     -0.108808     -0.102505
      7.26243      1.99921     19.42888        -0.034701      0.083434     -0.044723
      1.33401      4.20714     19.48464        -0.128428      0.000282     -0.012122
      5.04572      0.32032     19.49341         0.069741     -0.054324      0.014697
      2.99029      2.07098     19.49620         0.066973      0.089986      0.066445
      2.20052      7.19266     20.02484        -0.085960     -0.047108      0.016443
      5.66959      2.52230     22.09691        -0.085361     -0.027630     -0.021948
      0.06296      5.32002     22.10236        -0.032498      0.106548     -0.081427
      1.00255      2.27033     22.19403         0.038140      0.014098     -0.009903
      2.10630      6.05976     23.35749         0.068548     -0.077108     -0.082219
      3.43486      0.43555      9.40370         0.033949      0.024390      0.070962
      5.22627      2.26808     10.56021        -0.014452     -0.053514     -0.032318
      4.93937      5.85356     10.64221         0.019553     -0.021400      0.116500
      1.05019      1.96889     10.65649        -0.025308     -0.008248      0.095394
      5.22610      2.13383     20.25269        -0.029344     -0.041938      0.105005
      1.24444      2.33529     20.27361         0.108041      0.021790      0.167335
      0.93368      5.86550     20.39994         0.026651     -0.014917      0.159344
      7.23771      3.53032     22.14562         0.033163     -0.049945     -0.007848
      7.00384      4.05117     12.72285         0.004886      0.016491      0.135277
      7.03946      0.10816     12.82621         0.077486      0.029034     -0.003718
      3.09195      4.10671     12.83014         0.040230      0.031196     -0.020052
      3.04375      0.06122     12.91227        -0.109270     -0.080556      0.279646
      5.06665      2.10215     15.41434         0.030064     -0.056283     -0.035221
      1.14911      2.10519     15.49194        -0.024628      0.037117     -0.011672
      5.08514      5.95840     15.49916         0.034492      0.057703     -0.125174
      1.17585      5.96824     15.58898        -0.036173     -0.052133     -0.109596
      6.98105      4.05690     18.16653         0.144710     -0.254229     -0.024507
      6.88189      0.14124     18.17122        -0.081062      0.349286     -0.222708
      3.14591      3.92548     18.17134        -0.033787     -0.083127     -0.336603
      3.15070      0.20385     18.21201         0.086072      0.078549      0.119882
      6.65369      3.77861      8.30684         0.014453      0.042106      0.032390
      3.00219      3.43371      8.13828         0.010445     -0.096413      0.018142
      6.41952      0.06793      8.13494        -0.082336     -0.016041      0.007871
      1.25275      6.05179     10.03836        -0.015762     -0.010392      0.172229
      5.20971      5.93804     20.95598        -0.106219     -0.060341      0.123253
      3.01449      0.25406     22.17002         0.001924      0.048896      0.045154
      7.00380      0.57727     22.74564         0.012965      0.051284      0.017560
      3.17837      3.63092     22.91319        -0.062358      0.004591     -0.056846
 -----------------------------------------------------------------------------------
    total drift:                                0.014129     -0.014119      0.089596
```

For H₂O alone:

```
  FREE ENERGIE OF THE ION-ELECTRON SYSTEM (eV)
  ---------------------------------------------------
  free  energy   TOTEN  =       -15.06444121 eV

  energy  without entropy=      -15.06444121  energy(sigma->0) =      -15.06444121
```

So E = −1240.6867 − (−1224.6575) − (−15.0644) = −0.965 eV, against PET-MAD's −0.967. The largest force on the molecule's atoms is 0.13 eV/Å.

With CO₂:

```
       N       E                     dE             d eps       ncg     rms          rms(c)
DAV:   1    -0.125024709720E+04   -0.12502E+04   -0.10112E-03  6480   0.149E-01    0.245E-01
DAV:   2    -0.125024709954E+04   -0.23399E-05   -0.83503E-05  3135   0.602E-02    0.229E-01
DAV:   3    -0.125024709254E+04    0.69964E-05   -0.31830E-05  2490   0.135E-01    0.139E-01
DAV:   4    -0.125024712523E+04   -0.32690E-04   -0.67863E-05  2685   0.141E-01    0.616E-02
DAV:   5    -0.125024709590E+04    0.29336E-04   -0.49447E-05  2775   0.634E-02
   1 F= -.12502471E+04 E0= -.12502471E+04  d E =-.474264E-42

  FREE ENERGIE OF THE ION-ELECTRON SYSTEM (eV)
  ---------------------------------------------------
  free  energy   TOTEN  =     -1250.24709590 eV

  energy  without entropy=    -1250.24709590  energy(sigma->0) =    -1250.24709590

 dipolmoment           0.000000      0.000000      0.046394 electrons x Angstroem

 POSITION                                       TOTAL-FORCE (eV/Angst)
 -----------------------------------------------------------------------------------
      0.54687      5.28905     24.56443         0.029083      0.036095     -0.099181
      5.08342      2.12273      8.61971        -0.064746     -0.049430     -0.069208
      4.57653      6.77345      9.02139         0.071167      0.029869     -0.080348
      1.97757      1.57058      9.04907         0.038450      0.088747     -0.092218
      4.04123      0.96501     11.27138         0.007798      0.009007     -0.099393
      4.94473      3.99500     11.33285        -0.019552      0.007593     -0.038886
      6.94173      1.99581     11.37781         0.018571      0.003109     -0.088039
      1.31365      3.76301     11.48876         0.029117      0.030940     -0.096733
      6.73135      6.09761     11.49633         0.005795      0.007770     -0.117194
      1.20834      0.22972     11.64606         0.002190     -0.010989     -0.113991
      3.20731      6.00297     11.65759        -0.009711      0.010907     -0.094003
      3.08469      2.11421     14.03858        -0.009554      0.054072      0.007727
      5.09436      4.04809     14.04093        -0.084935      0.002072      0.121059
      5.08285      0.11033     14.04877        -0.014110     -0.018827      0.011546
      7.00252      2.11136     14.08061        -0.017365     -0.009247     -0.017511
      7.02814      5.95824     14.15323        -0.027106      0.010798      0.031008
      1.14584      4.07084     14.15450         0.094941      0.010491      0.024187
      1.13119      0.11732     14.31504         0.011503     -0.004062      0.042090
      3.10475      5.94180     14.33988         0.012553     -0.052101     -0.011779
      5.06274      4.02764     16.72950         0.027937      0.020463      0.098921
      6.92811      2.10609     16.75659        -0.007840      0.017928      0.036939
      5.05621      0.12679     16.77522        -0.020913     -0.032872     -0.051646
      3.14547      2.09709     16.78277        -0.002446     -0.030482      0.008061
      6.98179      5.96301     16.80899        -0.005256     -0.056631     -0.076560
      1.17401      3.98815     16.82400        -0.024773      0.012665      0.078673
      1.15203      0.17530     17.03892         0.050809     -0.022778     -0.047266
      3.13751      5.94754     17.10834         0.012073      0.033053      0.051432
      5.07106      3.92009     19.41382        -0.034213      0.116858      0.050245
      6.95911      6.09397     19.38010        -0.010066     -0.127895      0.025505
      7.25294      2.03390     19.42108        -0.014454      0.007660     -0.006079
      1.35001      4.24396     19.47797        -0.161458      0.057095      0.055937
      5.02718      0.33848     19.51136         0.022660     -0.072873      0.122206
      2.95196      2.05145     19.52120         0.081817      0.072443      0.160523
      2.05233      7.20776     19.95089        -0.124371     -0.109363      0.062649
      5.64492      2.52763     22.12579        -0.108036     -0.010171      0.011823
      7.61280      5.37529     22.07363         0.026177      0.150088      0.040998
      0.96517      2.22452     22.18522         0.082831     -0.038867      0.022510
      1.43023      6.03739     24.47134         0.098220      0.098641      0.033595
      7.43155      4.52416     24.78545        -0.114581     -0.126325      0.076018
      3.43486      0.43555      9.40370         0.034479      0.024436      0.072436
      5.22627      2.26808     10.56021        -0.014179     -0.053885     -0.032024
      4.93937      5.85356     10.64221         0.019699     -0.021102      0.117233
      1.05019      1.96889     10.65649        -0.025079     -0.008727      0.096067
      5.32306      2.13383     20.23558        -0.024661     -0.026322      0.106200
      1.21726      2.40828     20.28255         0.063711     -0.006584      0.052447
      0.86552      5.83634     20.50972         0.022008      0.050410      0.046651
      7.28458      3.56435     22.17355        -0.043452     -0.105799      0.043225
      7.00384      4.05117     12.72285         0.007829      0.021514      0.122252
      7.03946      0.10816     12.82621         0.080786      0.025070     -0.015349
      3.09195      4.10671     12.83014         0.038792      0.034770     -0.032263
      3.04375      0.06122     12.91227        -0.112940     -0.084751      0.270859
      5.06665      2.10215     15.41434         0.042647     -0.045405     -0.063754
      1.14911      2.10519     15.49194        -0.036017      0.027256     -0.026209
      5.08514      5.95840     15.49916         0.055994      0.046290     -0.119483
      1.17585      5.96824     15.58898        -0.059244     -0.043482     -0.077840
      6.98105      4.05690     18.16653         0.116695      0.003151     -0.133387
      6.88189      0.14124     18.17122         0.050954      0.160019     -0.219604
      3.14591      3.92548     18.17134         0.024559     -0.031557     -0.237027
      3.15070      0.20385     18.21201        -0.006056      0.043071     -0.093050
      6.65369      3.77861      8.30684         0.016528      0.044041      0.039832
      3.00219      3.43371      8.13828         0.010876     -0.094118      0.023400
      6.41952      0.06793      8.13494        -0.079960     -0.015984      0.014061
      1.25275      6.05179     10.03836        -0.018733     -0.013407      0.165979
      5.34502      5.87545     21.06985        -0.072396     -0.059827      0.033769
      2.95916      0.31978     21.88585         0.033925      0.068597      0.009392
      7.04222      0.60363     22.90931         0.009381     -0.016157      0.003854
      3.56714      3.51417     22.92529         0.015647     -0.036970     -0.141282
 -----------------------------------------------------------------------------------
    total drift:                               -0.003926     -0.014306     -0.058648
```

For CO₂ alone:

```
  FREE ENERGIE OF THE ION-ELECTRON SYSTEM (eV)
  ---------------------------------------------------
  free  energy   TOTEN  =       -25.19075556 eV

  energy  without entropy=      -25.19075556  energy(sigma->0) =      -25.19075556
```

So E = −1250.2471 − (−1224.6575) − (−25.1908) = −0.399 eV, against PET-MAD's −0.433. The largest force on the molecule's atoms is 0.19 eV/Å.

## Result

| Molecule | PET-MAD (eV) | DFT at that geometry, where checked (eV) | Closest contacts (Å) |
| --- | --- | --- | --- |
| H₂O, split | −0.97 | −0.96 | H–O 1.02, O–Tl 2.49 |
| H₂O | −0.66 |  | H–O 1.51, O–O 2.52 |
| NH₃ | −0.62 |  | N–Zn 2.17, H–Zn 2.53 |
| CO₂ | −0.43 | −0.40 | C–O 2.58, O–Zn 2.79 |
| CO | −0.17 |  | C–Zn 2.32, O–Zn 3.34 |

DFT differs from PET-MAD by 0.00 and +0.03 eV. The largest in size, 0.03 eV, is taken as PET-MAD's error bar for the molecules that were checked.

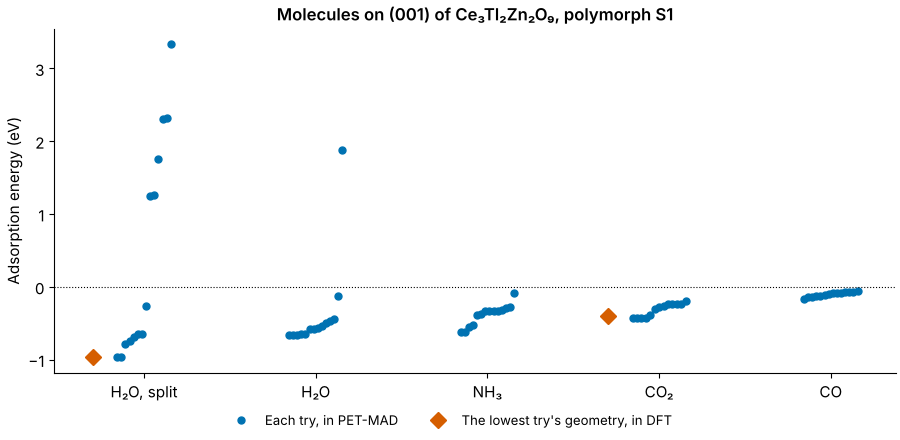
The adsorption energy at the end of each try that counts. Below zero the molecule is bound.

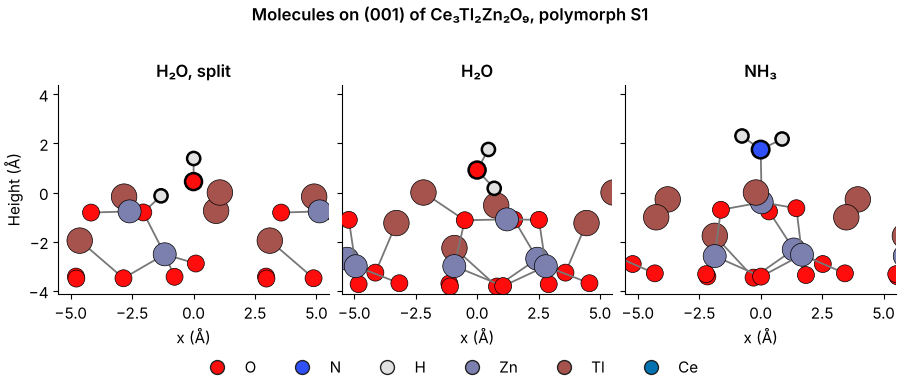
The geometries of the most strongly bound molecules in PET-MAD, seen along y, with a slice of the slab 7.2 Å deep. The molecule's atoms have heavy outlines and are drawn in front, and heights are from the face's outermost atom, which can lie outside the slice.

## Limits

These are static energies at 0 K for one molecule in each cell, with no zero-point energy or entropy. No barrier to splitting was calculated, and a search from random starts can miss the lowest site. Molecules with a spin, such as O₂, were left out, as PET-MAD has none. CO₂ was only started straight, and its lowest try stayed nearly so. Bent and bonded to the face, it might bind far more strongly. Spin–orbit coupling is left out, though it is strong in Tl.
